# Isotope shifts of the vibrations: La2Cr5O18, polymorph S2

The nominal charges in La2Cr5O18 are La +3, Cr +6 and O -2.

The modes are from r²SCAN+rVV10, in our DFT code.

Changing an isotope changes the masses and leaves the force constants alone, so the shifts show which atoms each line belongs to. The dynamical matrix was built again from the force constants that were calculated for the vibrations at Γ, with each of the elements below in turn given another mass, and modes were paired by the overlap of their eigenvectors. A star marks a pair whose squared overlap is under 0.7, where the new mass mixes neighbouring modes and the shift means little. The masses are physical constants.

| Element | Usual mass (amu) | Substituted mass (amu) |
| --- | --- | --- |
| O | 15.999 | 17.999 |
| Cr | 51.996 | 53.939 |

| cm⁻¹ | Symmetry | O's share (%), and shift with ¹⁸O (cm⁻¹) | Cr's share (%), and shift with ⁵⁴Cr (cm⁻¹) |
| --- | --- | --- | --- |
| 41.1 | A″ | 65, -1.57 | 29, -0.22 |
| 43.4 | A″ | 73, -1.84 | 26, -0.21 |
| 61.6 | A′ | 67, -2.45 | 30, -0.34 |
| 75.6 | A′ | 81, -3.64 | 10, -0.14 |
| 84.1 | A′ | 57, -2.81 | 32, -0.49 |
| 86.8 | A″ | 29, -1.60 | 14, -0.23 |
| 91.8 | A′ | 62, -3.43 | 19, -0.32 |
| 98.2 | A″ | 44, -2.69 | 19, -0.34 |
| 102.1 | A′ | 73, -4.29 | 22, -0.41 |
| 103.0 | A″ | 64, -3.89 | 34, -0.65 |
| 112.2 | A″ | 59, -3.86 | 19, -0.39 |
| 121.9 | A′ | 43, -3.24 | 23, -0.52 |
| 126.8 | A″ | 62, -4.58 | 14, -0.35 |
| 131.0 | A″ | 69, -5.24 | 18, -0.42 |
| 136.7 | A′ | 51, -4.61 | 18, -0.46 |
| 138.2 | A″ | 71, -5.53 | 13, -0.33 |
| 140.7 | A′ | 72, -5.66 | 11, -0.30 |
| 143.1 | A′ | 57, -4.73 | 33, -0.86 |
| 149.1 | A″ | 42, -3.74 | 17, -0.45 |
| 160.3 | A′ | 71, -6.99 | 12, -0.34 |
| 163.0 | A′ | 63, -5.36 | 9, -0.28 |
| 165.5 | A″ | 60, -5.72 | 27, -0.83 |
| 175.7 | A′ | 61, -6.10 | 13, -0.41 |
| 190.8 | A′ | 74, -7.94 | 12, -0.43 |
| 191.3 | A″ | 60, -6.52 | 25, -0.88 |
| 208.2 | A′ | 86, -10.30 | 9, -0.37 |
| 235.3 | A″ | 88, -11.89 | 10, -0.43 |
| 241.5 | A′ | 85, -11.85 | 14, -0.63 |
| 245.7 | A″ | 84, -11.84 | 13, -0.61 |
| 246.9 | A′ | 77, -11.02 | 20, -0.92 |
| 252.3 | A″ | 81, -11.73 | 13, -0.59 |
| 269.6 | A″ | 79, -12.23 | 19, -0.95 |
| 294.8 | A″ | 74, -12.62 | 25, -1.38 |
| 329.9 | A′ | 94, -17.78 | 6, -0.37 |
| 346.5 | A′ | 90, -18.11 | 9, -0.62 |
| 350.8 | A′ | 90, -18.17 | 9, -0.57 |
| 358.1 | A′ | 90, -18.55 | 10, -0.66 |
| 369.4 | A′ | 94, -19.81 | 6, -0.43 |
| 370.5 | A″ | 74, -15.42* | 26, -1.77 |
| 373.1 | A″ | 87, -19.29* | 13, -0.90 |
| 377.8 | A′ | 86, -18.52 | 14, -0.95 |
| 378.5 | A″ | 84, -18.96* | 16, -1.10 |
| 380.1 | A″ | 89, -18.55* | 11, -0.74 |
| 380.9 | A″ | 87, -18.87 | 12, -0.81 |
| 381.8 | A′ | 83, -18.14 | 17, -1.19 |
| 390.2 | A′ | 87, -19.47 | 13, -0.95 |
| 393.7 | A″ | 89, -20.09 | 10, -0.74 |
| 397.0 | A″ | 86, -19.41 | 14, -1.02 |
| 400.0 | A′ | 82, -19.09* | 18, -1.36 |
| 401.0 | A′ | 84, -19.02* | 16, -1.12 |
| 406.6 | A′ | 86, -19.95 | 14, -0.99 |
| 437.0 | A″ | 88, -22.05 | 12, -0.93 |
| 575.9 | A′ | 51, -16.76 | 49, -5.12 |
| 592.4 | A′ | 56, -18.88 | 44, -4.70 |
| 804.8 | A″ | 76, -34.76 | 24, -3.44 |
| 807.0 | A′ | 69, -31.93 | 31, -4.48 |
| 839.7 | A″ | 74, -35.28 | 26, -3.87 |
| 883.6 | A′ | 91, -45.91 | 9, -1.40 |
| 886.7 | A″ | 63, -31.58 | 37, -5.87 |
| 942.4 | A″ | 73, -43.66 | 27, -4.78 |
| 947.8 | A″ | 68, -38.08* | 32, -5.49 |
| 953.0 | A′ | 67, -36.39 | 33, -5.65 |
| 959.4 | A″ | 85, -43.02* | 15, -2.59 |
| 960.5 | A′ | 67, -36.76 | 33, -5.80 |
| 966.8 | A′ | 72, -39.87 | 28, -4.99 |
| 974.1 | A″ | 83, -51.31* | 17, -3.75 |
| 977.6 | A″ | 86, -39.87* | 14, -1.40 |
| 981.7 | A′ | 68, -37.64 | 32, -5.66 |
| 1001.3 | A′ | 82, -46.24 | 18, -3.10 |
| 1009.1 | A′ | 86, -48.31 | 14, -2.50 |
| 1046.4 | A″ | 70, -41.45 | 30, -5.63 |
| 1051.2 | A′ | 73, -43.40 | 27, -5.01 |

For a small change of mass, or a mode that the element dominates, and unless the mode mixes with a near one of its own symmetry, a shift is close to ω[√(1 − s(1 − m/m′)) − 1], where m and m′ are the two masses and s is the element's share of the kinetic energy. That is exact for a diatomic molecule, and for any mode to first order in the change of mass. For the mode at 1009 cm⁻¹ (A′) with ¹⁸O that is 1009.1 × [√(1 − 0.859 × 0.1111) − 1] = -49.38 cm⁻¹, against -48.31 from the whole matrix. The shifts are harmonic, and leave out the change of volume and the disorder of a mixture of isotopes.

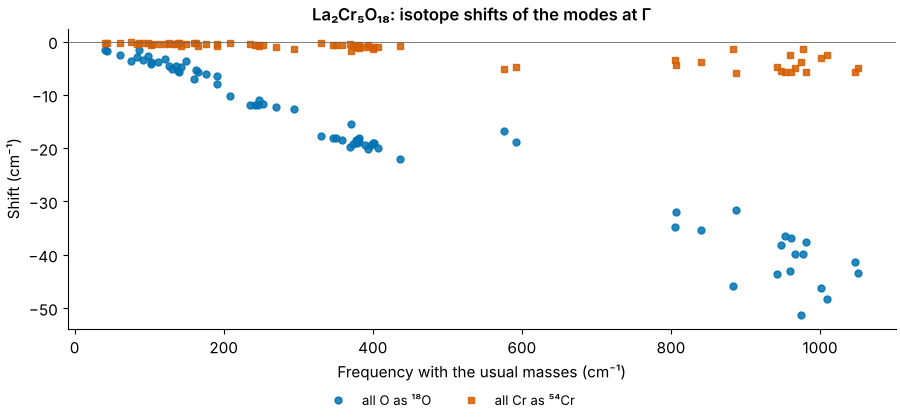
How far each real mode at Γ of polymorph S2 of La2Cr5O18 moves when all atoms of one element are given another isotope's mass.
